# Raman spectra of a single crystal: Ce3Tl2Zn2O9, polymorph S1

The nominal charges in Ce3Tl2Zn2O9 are Ce +4, Tl +1, Zn +2 and O -2.

The modes are from r²SCAN+rVV10, and the response to a field from r²SCAN, in our DFT code.

A single crystal shows a mode's Raman tensor entry by entry. With the laser polarised along i and the analyser along j, a line's area goes as the square of the entry ij, summed over a degenerate mode's partners, times (ν₀ − ν)⁴ (n + 1)/ν, as in a powder. The tensors are those calculated for the Raman spectrum, in the Cartesian axes of the relaxed cell, and are printed in its log.

The largest area is that of the mode at 505 cm⁻¹ (A) in the geometry zz, where the squared entry is 279.7236 Å⁴/amu. With that as 100, at 532 nm and 300 K, the areas are:

| cm⁻¹ | Symmetry | xx | yy | zz | yz | xz | xy |
| --- | --- | --- | --- | --- | --- | --- | --- |
| 26.0 | A | 6.1 | 9.2 | 0.3 | 1.9 | 1.7 | 1.4 |
| 29.6 | A | 0.0 | 0.4 | 0.2 | 2.7 | 0.1 | 0.8 |
| 31.8 | A | 2.3 | 0.2 | 0.1 | 1.3 | 0.0 | 2.4 |
| 34.5 | A | 0.6 | 0.3 | 0.1 | 0.1 | 0.0 | 1.9 |
| 35.9 | A | 4.2 | 2.1 | 0.1 | 0.3 | 8.4 | 4.9 |
| 38.3 | A | 0.0 | 0.8 | 0.3 | 0.2 | 3.5 | 0.0 |
| 40.9 | A | 3.1 | 7.0 | 3.9 | 6.1 | 0.0 | 1.3 |
| 42.0 | A | 1.2 | 0.2 | 4.7 | 3.7 | 0.4 | 2.6 |
| 44.7 | A | 0.2 | 0.7 | 0.1 | 0.0 | 1.4 | 1.6 |
| 45.2 | A | 4.0 | 0.5 | 5.3 | 1.8 | 1.0 | 2.0 |
| 48.7 | A | 0.8 | 1.3 | 0.0 | 0.5 | 0.3 | 1.5 |
| 50.5 | A | 8.9 | 0.1 | 2.0 | 0.0 | 0.0 | 1.9 |
| 52.6 | A | 1.7 | 0.8 | 3.2 | 10.7 | 0.8 | 0.2 |
| 56.2 | A | 0.5 | 1.3 | 3.5 | 0.4 | 0.0 | 2.7 |
| 57.9 | A | 1.6 | 7.6 | 0.2 | 0.0 | 3.0 | 0.8 |
| 60.2 | A | 0.9 | 0.6 | 2.4 | 1.9 | 1.8 | 3.5 |
| 61.3 | A | 4.9 | 4.3 | 1.6 | 0.4 | 0.3 | 9.7 |
| 62.9 | A | 0.3 | 1.0 | 0.1 | 0.6 | 0.0 | 4.5 |
| 66.5 | A | 0.2 | 1.4 | 0.0 | 0.0 | 2.6 | 1.0 |
| 67.0 | A | 0.7 | 0.6 | 0.0 | 12.0 | 10.9 | 0.6 |
| 71.3 | A | 0.0 | 2.5 | 0.1 | 0.0 | 1.5 | 1.2 |
| 73.1 | A | 0.4 | 1.8 | 1.5 | 2.2 | 5.4 | 0.0 |
| 74.8 | A | 4.5 | 16.7 | 2.4 | 1.7 | 0.4 | 2.8 |
| 76.6 | A | 0.8 | 4.6 | 1.8 | 0.1 | 3.1 | 3.8 |
| 78.0 | A | 1.9 | 10.1 | 2.4 | 0.5 | 0.7 | 0.4 |
| 79.6 | A | 1.7 | 0.2 | 0.2 | 3.8 | 0.4 | 0.1 |
| 84.2 | A | 0.0 | 0.5 | 0.5 | 0.1 | 0.8 | 0.1 |
| 84.9 | A | 18.5 | 26.2 | 10.5 | 0.0 | 0.2 | 0.2 |
| 88.4 | A | 0.3 | 0.6 | 0.0 | 2.5 | 0.1 | 0.0 |
| 92.3 | A | 0.1 | 0.2 | 0.3 | 0.2 | 0.0 | 0.0 |
| 94.0 | A | 0.0 | 2.0 | 0.4 | 0.1 | 0.7 | 0.2 |
| 97.8 | A | 0.7 | 0.1 | 0.3 | 0.2 | 0.1 | 0.3 |
| 99.6 | A | 1.2 | 9.1 | 5.0 | 0.0 | 0.0 | 0.0 |
| 100.5 | A | 0.2 | 0.2 | 0.3 | 0.2 | 0.0 | 0.0 |
| 101.1 | A | 4.2 | 2.8 | 1.2 | 2.0 | 1.4 | 0.0 |
| 102.7 | A | 2.6 | 2.7 | 1.4 | 0.1 | 0.1 | 0.2 |
| 103.3 | A | 0.0 | 0.6 | 0.0 | 0.0 | 0.1 | 0.0 |
| 104.1 | A | 0.5 | 2.5 | 0.0 | 0.3 | 0.1 | 0.2 |
| 107.0 | A | 0.0 | 0.2 | 0.7 | 0.2 | 0.0 | 0.3 |
| 107.6 | A | 0.0 | 1.0 | 2.5 | 0.1 | 0.1 | 0.0 |
| 108.7 | A | 0.0 | 0.1 | 0.0 | 0.1 | 0.0 | 0.3 |
| 108.7 | A | 0.1 | 0.0 | 0.2 | 0.0 | 0.7 | 0.0 |
| 111.2 | A | 0.0 | 1.3 | 3.2 | 0.0 | 0.0 | 0.3 |
| 111.8 | A | 2.8 | 2.9 | 1.0 | 0.3 | 1.5 | 0.0 |
| 117.1 | A | 0.2 | 0.1 | 0.0 | 0.1 | 0.6 | 0.3 |
| 117.3 | A | 1.2 | 0.3 | 0.0 | 0.1 | 0.6 | 0.0 |
| 121.5 | A | 0.3 | 0.5 | 0.1 | 0.0 | 0.0 | 0.1 |
| 122.1 | A | 0.2 | 0.2 | 2.2 | 0.1 | 0.1 | 0.0 |
| 123.2 | A | 1.3 | 0.6 | 2.5 | 0.4 | 0.0 | 0.2 |
| 124.6 | A | 0.0 | 0.3 | 0.0 | 0.1 | 0.1 | 0.3 |
| 126.3 | A | 1.4 | 1.5 | 0.2 | 0.4 | 0.2 | 0.0 |
| 127.7 | A | 0.0 | 0.1 | 0.1 | 0.2 | 0.0 | 0.0 |
| 129.2 | A | 0.1 | 0.1 | 0.0 | 0.0 | 0.1 | 0.5 |
| 131.1 | A | 0.0 | 0.1 | 0.4 | 0.2 | 0.0 | 0.1 |
| 132.2 | A | 0.0 | 0.0 | 0.1 | 0.1 | 0.1 | 0.2 |
| 134.2 | A | 0.1 | 0.4 | 0.5 | 0.1 | 0.0 | 0.1 |
| 135.3 | A | 0.1 | 0.6 | 0.1 | 0.0 | 0.1 | 0.1 |
| 139.2 | A | 0.0 | 0.3 | 1.1 | 0.0 | 0.1 | 0.1 |
| 142.1 | A | 0.0 | 1.3 | 1.6 | 0.0 | 0.7 | 0.4 |
| 143.2 | A | 0.5 | 1.4 | 0.3 | 0.0 | 0.0 | 0.1 |
| 149.3 | A | 0.0 | 0.9 | 0.0 | 0.2 | 0.5 | 0.5 |
| 151.1 | A | 6.8 | 1.3 | 1.1 | 0.5 | 0.2 | 0.2 |
| 157.1 | A | 2.2 | 0.0 | 0.3 | 1.1 | 0.0 | 0.2 |
| 160.7 | A | 0.3 | 0.1 | 0.4 | 0.0 | 0.1 | 0.2 |
| 161.2 | A | 0.4 | 0.7 | 2.1 | 0.0 | 0.2 | 0.4 |
| 166.4 | A | 0.1 | 0.0 | 0.1 | 1.2 | 1.6 | 0.0 |
| 167.7 | A | 0.2 | 0.0 | 0.1 | 0.6 | 3.1 | 0.1 |
| 170.0 | A | 0.7 | 0.0 | 0.7 | 0.2 | 0.0 | 0.0 |
| 171.5 | A | 0.0 | 0.0 | 0.0 | 0.2 | 0.5 | 0.0 |
| 180.0 | A | 0.0 | 3.3 | 0.1 | 1.6 | 0.1 | 0.3 |
| 180.4 | A | 0.1 | 4.9 | 0.2 | 0.2 | 0.1 | 0.0 |
| 184.3 | A | 0.0 | 0.0 | 0.5 | 0.0 | 0.0 | 0.0 |
| 185.9 | A | 0.8 | 0.5 | 0.1 | 0.5 | 0.2 | 0.0 |
| 189.0 | A | 0.8 | 0.0 | 2.2 | 0.1 | 0.4 | 0.3 |
| 191.4 | A | 1.4 | 0.1 | 0.3 | 0.0 | 0.4 | 0.0 |
| 193.4 | A | 0.0 | 0.0 | 0.3 | 0.3 | 0.1 | 0.2 |
| 195.8 | A | 0.1 | 1.9 | 0.0 | 0.4 | 0.0 | 0.1 |
| 197.0 | A | 0.7 | 0.5 | 0.0 | 1.2 | 0.3 | 0.0 |
| 200.1 | A | 0.3 | 0.3 | 2.0 | 0.0 | 0.6 | 0.1 |
| 201.3 | A | 0.2 | 0.0 | 0.1 | 0.5 | 0.3 | 0.1 |
| 205.2 | A | 1.9 | 1.7 | 1.3 | 0.1 | 0.9 | 0.0 |
| 208.9 | A | 0.2 | 0.7 | 0.0 | 0.0 | 0.9 | 0.0 |
| 211.6 | A | 0.2 | 0.2 | 1.0 | 0.0 | 0.4 | 0.3 |
| 213.3 | A | 0.2 | 2.3 | 1.4 | 0.4 | 0.7 | 0.1 |
| 218.4 | A | 0.0 | 0.5 | 1.9 | 0.1 | 0.2 | 0.6 |
| 221.9 | A | 0.3 | 0.0 | 0.1 | 0.4 | 0.9 | 0.5 |
| 222.7 | A | 0.4 | 0.0 | 0.3 | 1.9 | 0.0 | 0.3 |
| 224.5 | A | 0.1 | 0.1 | 4.0 | 1.0 | 0.1 | 0.0 |
| 226.2 | A | 0.1 | 0.0 | 0.1 | 0.0 | 0.0 | 0.3 |
| 227.8 | A | 0.0 | 0.3 | 0.7 | 1.5 | 0.1 | 2.9 |
| 232.2 | A | 0.2 | 0.3 | 0.1 | 0.0 | 0.0 | 0.2 |
| 234.3 | A | 0.5 | 1.9 | 0.5 | 0.7 | 0.0 | 0.1 |
| 236.2 | A | 1.2 | 0.1 | 2.6 | 0.5 | 0.0 | 0.3 |
| 239.2 | A | 1.8 | 1.2 | 1.7 | 1.1 | 1.2 | 0.8 |
| 239.9 | A | 0.2 | 3.8 | 1.2 | 0.2 | 1.8 | 0.4 |
| 240.9 | A | 0.0 | 0.0 | 0.2 | 0.4 | 0.3 | 0.0 |
| 242.3 | A | 0.0 | 0.4 | 2.5 | 0.6 | 0.0 | 0.1 |
| 246.3 | A | 0.4 | 0.5 | 0.2 | 1.9 | 0.3 | 0.2 |
| 251.1 | A | 0.0 | 0.1 | 0.3 | 1.4 | 0.2 | 0.8 |
| 251.8 | A | 0.5 | 1.1 | 2.1 | 3.6 | 0.0 | 0.2 |
| 253.7 | A | 1.7 | 0.2 | 0.2 | 0.3 | 0.8 | 0.0 |
| 257.0 | A | 0.0 | 0.9 | 0.3 | 0.1 | 0.2 | 0.8 |
| 259.7 | A | 2.2 | 4.7 | 0.8 | 1.1 | 0.6 | 0.9 |
| 261.0 | A | 3.1 | 0.0 | 0.6 | 0.0 | 0.1 | 0.6 |
| 264.5 | A | 3.6 | 19.2 | 0.8 | 1.0 | 0.0 | 0.1 |
| 268.4 | A | 1.6 | 0.1 | 0.0 | 1.7 | 0.0 | 0.2 |
| 269.1 | A | 0.1 | 1.2 | 0.0 | 0.8 | 3.0 | 0.1 |
| 271.1 | A | 5.3 | 6.1 | 3.8 | 3.1 | 0.8 | 0.1 |
| 276.7 | A | 3.6 | 1.2 | 0.5 | 0.1 | 0.0 | 0.0 |
| 279.5 | A | 1.1 | 0.0 | 1.3 | 1.4 | 0.1 | 0.3 |
| 281.3 | A | 0.0 | 0.0 | 0.0 | 0.3 | 3.9 | 0.0 |
| 287.9 | A | 0.5 | 0.1 | 0.0 | 2.9 | 0.4 | 0.0 |
| 289.0 | A | 0.3 | 0.0 | 0.6 | 0.0 | 0.1 | 0.4 |
| 293.2 | A | 0.9 | 1.0 | 0.4 | 7.7 | 0.7 | 0.0 |
| 297.2 | A | 1.0 | 0.9 | 0.6 | 0.7 | 0.2 | 0.0 |
| 301.8 | A | 0.1 | 0.4 | 0.3 | 0.7 | 1.2 | 0.6 |
| 306.8 | A | 2.0 | 3.2 | 0.2 | 1.9 | 2.5 | 0.0 |
| 310.3 | A | 0.1 | 0.1 | 0.8 | 0.2 | 1.3 | 0.1 |
| 315.6 | A | 0.3 | 0.3 | 0.5 | 0.3 | 3.2 | 0.2 |
| 328.9 | A | 0.0 | 0.0 | 0.0 | 0.0 | 1.5 | 0.0 |
| 330.0 | A | 2.3 | 0.1 | 0.8 | 0.0 | 1.1 | 0.0 |
| 333.6 | A | 0.2 | 0.3 | 0.6 | 0.1 | 0.0 | 0.1 |
| 337.1 | A | 0.0 | 1.0 | 0.1 | 2.3 | 0.4 | 0.0 |
| 338.3 | A | 1.1 | 2.6 | 0.3 | 0.1 | 0.1 | 0.1 |
| 341.6 | A | 0.7 | 0.3 | 0.8 | 0.4 | 0.0 | 0.0 |
| 345.2 | A | 0.6 | 0.6 | 0.0 | 0.7 | 0.5 | 0.0 |
| 347.2 | A | 0.0 | 0.1 | 0.0 | 0.9 | 0.5 | 0.0 |
| 348.2 | A | 0.0 | 0.3 | 0.3 | 0.0 | 0.1 | 0.0 |
| 349.0 | A | 0.9 | 1.4 | 6.2 | 0.9 | 3.6 | 0.1 |
| 351.9 | A | 0.2 | 0.1 | 0.3 | 1.9 | 0.0 | 0.1 |
| 352.8 | A | 0.8 | 0.1 | 1.2 | 1.6 | 0.6 | 0.1 |
| 357.9 | A | 1.0 | 0.8 | 0.7 | 0.1 | 0.0 | 0.0 |
| 359.4 | A | 1.1 | 0.0 | 2.9 | 1.9 | 0.3 | 0.2 |
| 365.1 | A | 0.0 | 0.1 | 0.7 | 0.3 | 0.1 | 0.1 |
| 365.9 | A | 0.9 | 0.1 | 3.8 | 0.6 | 0.3 | 0.6 |
| 368.6 | A | 0.1 | 0.0 | 0.0 | 0.0 | 0.0 | 0.0 |
| 371.6 | A | 2.6 | 2.8 | 1.6 | 0.1 | 0.1 | 0.2 |
| 371.7 | A | 0.0 | 2.5 | 0.5 | 0.1 | 0.7 | 0.1 |
| 374.1 | A | 3.3 | 0.2 | 3.2 | 0.2 | 3.8 | 0.0 |
| 384.6 | A | 0.5 | 3.2 | 3.9 | 0.3 | 0.3 | 0.0 |
| 385.9 | A | 0.0 | 5.1 | 4.4 | 0.3 | 3.8 | 0.1 |
| 392.3 | A | 0.5 | 7.8 | 13.9 | 0.2 | 0.3 | 0.1 |
| 395.6 | A | 12.8 | 12.7 | 1.8 | 0.2 | 0.5 | 0.6 |
| 403.8 | A | 0.7 | 6.3 | 5.7 | 1.0 | 0.5 | 0.0 |
| 404.4 | A | 2.5 | 0.2 | 3.6 | 0.9 | 0.1 | 0.0 |
| 408.5 | A | 0.0 | 0.3 | 0.6 | 0.0 | 1.2 | 0.7 |
| 410.2 | A | 14.5 | 18.7 | 2.8 | 0.1 | 0.1 | 0.2 |
| 417.7 | A | 1.6 | 1.0 | 23.9 | 1.0 | 1.1 | 0.0 |
| 422.9 | A | 0.0 | 0.1 | 0.0 | 1.1 | 1.3 | 0.1 |
| 426.0 | A | 0.6 | 0.2 | 0.4 | 6.9 | 24.1 | 0.1 |
| 427.3 | A | 0.5 | 0.9 | 0.5 | 15.3 | 9.7 | 0.0 |
| 431.1 | A | 6.8 | 1.6 | 3.2 | 13.5 | 0.1 | 0.0 |
| 432.3 | A | 13.7 | 0.9 | 3.0 | 3.0 | 4.1 | 0.7 |
| 434.7 | A | 0.7 | 0.0 | 0.1 | 3.4 | 4.8 | 0.0 |
| 437.9 | A | 1.9 | 3.2 | 3.1 | 0.2 | 0.1 | 0.0 |
| 440.6 | A | 4.5 | 14.2 | 2.0 | 0.3 | 0.2 | 0.0 |
| 441.6 | A | 0.1 | 0.2 | 0.8 | 1.7 | 0.0 | 0.2 |
| 445.1 | A | 1.2 | 0.3 | 2.0 | 0.0 | 0.3 | 0.1 |
| 446.3 | A | 0.0 | 0.4 | 0.4 | 1.1 | 1.2 | 0.0 |
| 447.4 | A | 0.1 | 0.8 | 2.2 | 1.5 | 1.1 | 0.1 |
| 450.6 | A | 1.7 | 2.5 | 7.4 | 0.0 | 0.8 | 0.1 |
| 458.6 | A | 0.0 | 4.9 | 0.5 | 0.0 | 0.5 | 0.1 |
| 459.8 | A | 0.9 | 1.2 | 3.6 | 0.0 | 0.0 | 0.2 |
| 471.9 | A | 0.2 | 1.0 | 0.1 | 0.1 | 0.0 | 0.3 |
| 476.8 | A | 0.0 | 5.7 | 0.2 | 0.0 | 0.0 | 0.1 |
| 480.2 | A | 0.9 | 0.1 | 0.0 | 0.0 | 1.1 | 0.2 |
| 486.5 | A | 0.1 | 0.5 | 0.5 | 0.4 | 0.2 | 0.0 |
| 499.5 | A | 0.3 | 0.3 | 1.2 | 0.0 | 0.1 | 0.0 |
| 504.6 | A | 30.1 | 40.2 | 100.0 | 0.4 | 1.4 | 0.0 |
| 511.3 | A | 4.7 | 3.8 | 24.0 | 0.1 | 0.5 | 0.5 |
| 516.8 | A | 2.6 | 2.0 | 4.2 | 0.0 | 0.3 | 0.0 |
| 522.6 | A | 1.3 | 0.8 | 4.8 | 0.0 | 0.0 | 0.2 |
| 525.7 | A | 0.5 | 0.1 | 1.0 | 0.6 | 0.0 | 0.0 |
| 528.8 | A | 5.9 | 8.9 | 11.6 | 0.3 | 0.0 | 0.3 |
| 529.9 | A | 0.1 | 0.1 | 0.2 | 0.0 | 0.0 | 0.3 |
| 533.5 | A | 0.2 | 0.0 | 0.4 | 0.3 | 0.1 | 0.1 |
| 541.1 | A | 0.0 | 0.4 | 0.1 | 0.0 | 0.1 | 0.1 |
| 544.9 | A | 0.0 | 1.0 | 0.6 | 0.0 | 0.3 | 0.1 |
| 556.4 | A | 0.7 | 1.4 | 0.7 | 0.1 | 0.2 | 0.2 |
| 564.1 | A | 10.1 | 10.4 | 28.6 | 0.1 | 0.0 | 0.0 |
| 569.0 | A | 0.7 | 0.3 | 10.5 | 0.0 | 0.0 | 0.0 |
| 571.4 | A | 0.2 | 0.1 | 0.1 | 0.2 | 0.2 | 0.0 |
| 583.3 | A | 16.6 | 9.9 | 17.0 | 0.0 | 0.3 | 0.1 |
| 595.0 | A | 0.8 | 1.2 | 1.3 | 0.5 | 0.1 | 0.0 |
| 609.9 | A | 0.0 | 0.9 | 0.0 | 0.0 | 0.5 | 0.0 |
| 613.0 | A | 0.2 | 0.3 | 0.0 | 0.1 | 0.0 | 0.0 |
| 633.7 | A | 6.1 | 6.6 | 10.4 | 0.8 | 0.4 | 0.1 |
| 643.9 | A | 4.4 | 4.9 | 9.8 | 0.0 | 0.0 | 0.0 |
| 665.0 | A | 6.6 | 7.7 | 9.2 | 0.2 | 0.5 | 0.0 |

The polar modes' values are for transverse waves, and a geometry that makes a longitudinal or an oblique wave would shift them.

The Raman tensors are static ones, which hold for a laser well below the crystal's electronic transitions. On its k-mesh, r²SCAN+rVV10 gives a gap of 0.91 eV and a smallest direct gap of 0.94 eV. The r²SCAN run for the field gives a gap of 0.91 eV on its own mesh. The laser's 2.33 eV is above every gap calculated here, so the crystal is likely to absorb the light and scatter it resonantly.

These gaps are only a guide to where absorption starts, since semilocal functionals tend to make gaps too small, a k-mesh can miss the band edges, and excitons are left out. The modes' frequencies and symmetries don't depend on the laser, but the strengths are those of scattering far from resonance, and a spectrum measured with this laser may have different ones.

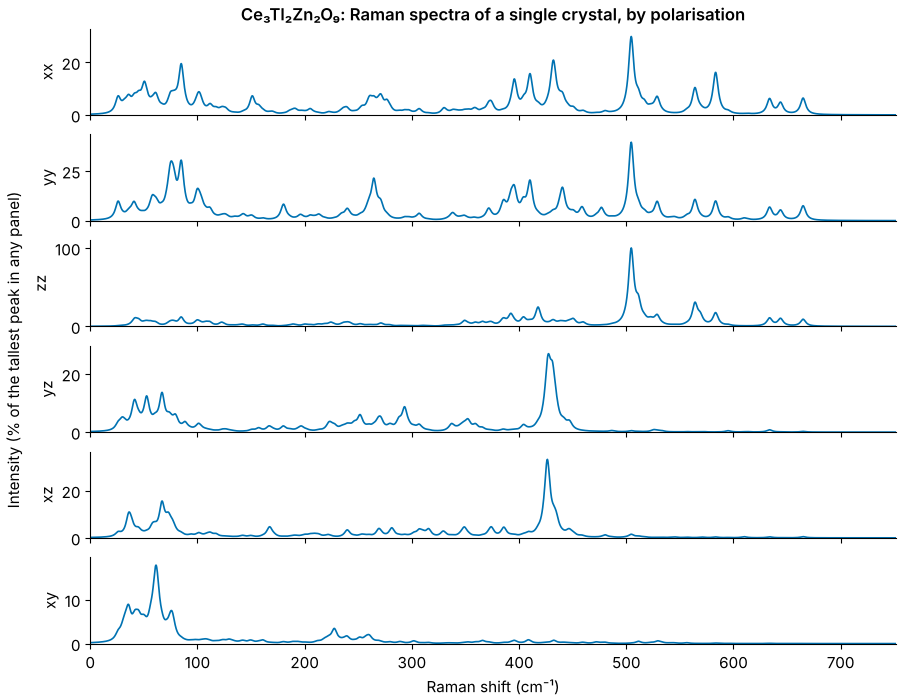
The Raman spectra of a single crystal of polymorph S1 of Ce3Tl2Zn2O9 at 532 nm and 300 K, with resonance left out. Each panel's two letters are the Cartesian axes along which the incoming and the scattered light are polarised, and each has its own scale. Lines are drawn 6 cm⁻¹ wide.
